# Isotope shifts of the vibrations: K2Tl2Ag2Sn9Au3Cl27, polymorph S6

The nominal charges in K2Tl2Ag2Sn9Au3Cl27 are K +1, Tl +1, Ag +1, Sn +2, Au +1 and Cl -1.

The modes are from r²SCAN+rVV10, in our DFT code.

Changing an isotope changes the masses and leaves the force constants alone, so the shifts show which atoms each line belongs to. The dynamical matrix was built again from the force constants that were calculated for the vibrations at Γ, with each of the elements below in turn given another mass, and modes were paired by the overlap of their eigenvectors. A star marks a pair whose squared overlap is under 0.7, where the new mass mixes neighbouring modes and the shift means little. The masses are physical constants.

| Element | Usual mass (amu) | Substituted mass (amu) |
| --- | --- | --- |
| Cl | 35.450 | 36.966 |
| K | 39.098 | 40.962 |
| Ag | 107.868 | 108.905 |
| Sn | 118.710 | 123.905 |

| cm⁻¹ | Symmetry | Cl's share (%), and shift with ³⁷Cl (cm⁻¹) | K's share (%), and shift with ⁴¹K (cm⁻¹) | Ag's share (%), and shift with ¹⁰⁹Ag (cm⁻¹) | Sn's share (%), and shift with ¹²⁴Sn (cm⁻¹) |
| --- | --- | --- | --- | --- | --- |
| 15.7 | A | 16, -0.05 | 1, -0.01 | 62, -0.05 | 9, -0.03 |
| 18.3 | A | 36, -0.14 | 1, -0.01 | 4, 0.00 | 20, -0.08 |
| 19.3 | A | 32, -0.13 | 3, -0.02 | 3, 0.00 | 25, -0.11 |
| 22.4 | A | 19, -0.09 | 2, -0.01 | 57, -0.06 | 10, -0.05 |
| 23.4 | A | 17, -0.09 | 3, -0.01 | 25, -0.03 | 22, -0.11 |
| 24.6 | A | 29, -0.15 | 2, -0.01 | 14, -0.02 | 18, -0.10 |
| 25.9 | A | 25, -0.13 | 1, -0.01 | 14, -0.02 | 16, -0.09 |
| 26.4 | A | 27, -0.15 | 2, -0.01 | 13, -0.02 | 30, -0.17 |
| 28.1 | A | 47, -0.28 | 1, -0.01 | 17, -0.02 | 24, -0.15 |
| 29.1 | A | 27, -0.16 | 1, -0.01 | 5, -0.01 | 23, -0.15 |
| 29.7 | A | 24, -0.15 | 1, -0.01 | 21, -0.03 | 19, -0.12 |
| 32.4 | A | 33, -0.22 | 4, -0.03 | 10, -0.02 | 20, -0.14 |
| 33.3 | A | 34, -0.24 | 2, -0.01 | 8, -0.01 | 38, -0.28 |
| 34.6 | A | 25, -0.19 | 2, -0.02 | 7, -0.01 | 22, -0.16 |
| 35.8 | A | 31, -0.23 | 2, -0.02 | 7, -0.01 | 22, -0.17 |
| 36.4 | A | 34, -0.25 | 4, -0.03 | 10, -0.02 | 27, -0.21 |
| 37.4 | A | 35, -0.27 | 1, -0.01 | 24, -0.04 | 22, -0.18 |
| 38.9 | A | 38, -0.32 | 1, -0.01 | 22, -0.04 | 24, -0.20 |
| 40.2 | A | 44, -0.38 | 2, -0.02 | 5, -0.01 | 29, -0.25 |
| 41.4 | A | 36, -0.32 | 3, -0.03 | 6, -0.01 | 36, -0.32 |
| 42.5 | A | 28, -0.25 | 2, -0.02 | 6, -0.01 | 26, -0.24 |
| 44.3 | A | 41, -0.38 | 5, -0.06 | 7, -0.01 | 27, -0.26 |
| 44.6 | A | 33, -0.32 | 2, -0.02 | 1, 0.00 | 34, -0.32 |
| 46.8 | A | 30, -0.30 | 6, -0.07 | 7, -0.02 | 27, -0.28 |
| 48.1 | A | 41, -0.41 | 8, -0.09 | 4, -0.01 | 29, -0.30 |
| 49.0 | A | 46, -0.48 | 6, -0.08 | 6, -0.01 | 19, -0.20 |
| 50.3 | A | 35, -0.38 | 5, -0.06 | 9, -0.02 | 30, -0.32 |
| 51.5 | A | 36, -0.39 | 3, -0.04 | 1, 0.00 | 29, -0.32 |
| 52.4 | A | 44, -0.48 | 5, -0.07 | 5, -0.01 | 29, -0.33 |
| 54.4 | A | 43, -0.50 | 4, -0.06 | 2, 0.00 | 38, -0.45 |
| 54.6 | A | 43, -0.51 | 7, -0.09 | 6, -0.02 | 21, -0.24 |
| 55.6 | A | 37, -0.42 | 7, -0.10 | 4, -0.01 | 27, -0.33 |
| 56.9 | A | 35, -0.42 | 9, -0.12 | 4, -0.01 | 29, -0.36 |
| 57.9 | A | 47, -0.58 | 5, -0.07 | 4, -0.01 | 31, -0.38 |
| 59.8 | A | 47, -0.58 | 6, -0.09 | 3, -0.01 | 26, -0.33 |
| 61.4 | A | 38, -0.49 | 5, -0.07 | 9, -0.03 | 31, -0.41 |
| 64.3 | A | 42, -0.59 | 15, -0.24 | 4, -0.01 | 29, -0.40 |
| 65.8 | A | 38, -0.54 | 4, -0.06 | 5, -0.02 | 40, -0.58 |
| 66.7 | A | 68, -0.95 | 3, -0.06 | 1, 0.00 | 19, -0.28 |
| 67.3 | A | 56, -0.76 | 14, -0.21 | 1, 0.00 | 21, -0.29 |
| 69.1 | A | 59, -0.84 | 5, -0.08 | 3, -0.01 | 28, -0.42 |
| 70.2 | A | 59, -0.86 | 3, -0.05 | 1, 0.00 | 29, -0.44 |
| 71.2 | A | 69, -1.09 | 4, -0.06 | 2, -0.01 | 21, -0.34 |
| 71.8 | A | 73, -1.03 | 5, -0.08 | 1, -0.01 | 16, -0.22 |
| 73.6 | A | 62, -0.96 | 5, -0.09 | 4, -0.02 | 23, -0.36 |
| 75.3 | A | 68, -1.06 | 7, -0.12 | 5, -0.02 | 16, -0.26 |
| 76.7 | A | 70, -1.11 | 2, -0.04 | 1, 0.00 | 16, -0.26 |
| 77.6 | A | 72, -1.15 | 8, -0.14 | 1, -0.01 | 14, -0.23 |
| 80.3 | A | 56, -0.92 | 10, -0.20 | 6, -0.02 | 20, -0.34 |
| 82.0 | A | 74, -1.25 | 3, -0.06 | 5, -0.02 | 14, -0.25 |
| 83.7 | A | 51, -0.98 | 25, -0.53 | 0, 0.00 | 13, -0.24 |
| 84.6 | A | 48, -0.76 | 10, -0.15 | 10, -0.04 | 28, -0.51 |
| 86.4 | A | 66, -1.20 | 8, -0.16 | 0, 0.00 | 17, -0.32 |
| 86.7 | A | 80, -1.43 | 2, -0.05 | 4, -0.02 | 9, -0.16 |
| 89.2 | A | 73, -1.34 | 6, -0.13 | 1, 0.00 | 15, -0.29 |
| 89.5 | A | 61, -1.14 | 5, -0.12 | 2, -0.01 | 12, -0.24 |
| 92.2 | A | 53, -1.05 | 18, -0.38 | 1, 0.00 | 19, -0.38 |
| 93.1 | A | 66, -1.29 | 3, -0.07 | 3, -0.01 | 16, -0.31 |
| 94.5 | A | 71, -1.37 | 6, -0.13 | 1, -0.01 | 13, -0.26 |
| 95.3 | A | 69, -1.34 | 9, -0.19 | 1, 0.00 | 13, -0.26 |
| 97.9 | A | 71, -1.46 | 9, -0.20 | 2, -0.01 | 12, -0.25 |
| 100.1 | A | 74, -1.53 | 2, -0.05 | 4, -0.02 | 11, -0.23 |
| 102.8 | A | 81, -1.74 | 3, -0.08 | 1, 0.00 | 8, -0.18 |
| 104.4 | A | 70, -1.52 | 9, -0.38 | 1, -0.01 | 14, -0.32 |
| 105.2 | A | 58, -1.36 | 17, -0.37 | 1, -0.01 | 19, -0.42 |
| 106.0 | A | 67, -1.38 | 17, -0.34 | 2, -0.01 | 9, -0.20 |
| 107.1 | A | 71, -1.60 | 6, -0.13 | 1, -0.01 | 16, -0.37 |
| 109.3 | A | 58, -1.30 | 7, -0.17 | 1, -0.01 | 19, -0.44 |
| 111.6 | A | 72, -1.67 | 4, -0.10 | 2, -0.01 | 16, -0.40 |
| 112.7 | A | 81, -1.90 | 6, -0.16 | 3, -0.02 | 8, -0.18 |
| 115.0 | A | 72, -1.74 | 8, -0.22 | 0, 0.00 | 13, -0.34 |
| 116.3 | A | 76, -1.82 | 9, -0.24 | 2, -0.01 | 8, -0.20 |
| 118.0 | A | 65, -1.57 | 4, -0.09 | 0, 0.00 | 23, -0.58 |
| 118.9 | A | 76, -1.86 | 5, -0.15 | 1, -0.01 | 12, -0.31 |
| 121.1 | A | 69, -1.74 | 14, -0.43 | 1, -0.01 | 10, -0.26 |
| 122.3 | A | 76, -1.94 | 5, -0.14 | 1, 0.00 | 14, -0.38 |
| 124.7 | A | 69, -1.82 | 12, -0.34 | 1, 0.00 | 10, -0.27 |
| 126.6 | A | 77, -2.08 | 11, -0.33 | 1, 0.00 | 8, -0.21 |
| 127.5 | A | 73, -1.94 | 1, -0.04 | 1, 0.00 | 11, -0.30 |
| 128.2 | A | 76, -1.98 | 5, -0.13 | 1, -0.01 | 12, -0.33 |
| 130.0 | A | 69, -1.88 | 1, -0.03 | 2, -0.01 | 16, -0.45 |
| 132.9 | A | 75, -2.11 | 5, -0.18 | 1, 0.00 | 13, -0.39 |
| 133.6 | A | 72, -1.95 | 8, -0.24 | 1, 0.00 | 10, -0.28 |
| 134.5 | A | 72, -1.97 | 8, -0.24 | 1, -0.01 | 13, -0.38 |
| 138.5 | A | 79, -2.26 | 8, -0.25 | 1, -0.01 | 11, -0.32 |
| 140.0 | A | 65, -1.98 | 24, -0.77 | 1, 0.00 | 7, -0.19 |
| 141.0 | A | 81, -2.27 | 5, -0.12 | 1, -0.01 | 10, -0.31 |
| 143.4 | A | 70, -2.08 | 9, -0.30 | 3, -0.02 | 13, -0.41 |
| 149.2 | A | 68, -2.19 | 9, -0.32 | 4, -0.03 | 11, -0.38 |
| 150.7 | A | 76, -2.30 | 6, -0.19 | 3, -0.02 | 12, -0.40 |
| 152.6 | A | 79, -2.51 | 7, -0.22 | 1, -0.01 | 11, -0.35 |
| 156.1 | A | 74, -2.33 | 2, -0.07 | 1, -0.01 | 20, -0.63 |
| 157.4 | A | 63, -2.13 | 7, -0.25 | 0, 0.00 | 25, -0.82 |
| 157.9 | A | 71, -2.21 | 3, -0.09 | 4, -0.03 | 19, -0.65 |
| 161.4 | A | 62, -2.05 | 9, -0.33 | 1, -0.01 | 24, -0.80 |
| 165.9 | A | 72, -2.45 | 6, -0.20 | 3, -0.03 | 17, -0.60 |
| 170.3 | A | 40, -1.43 | 0, -0.01 | 1, -0.01 | 46, -1.67 |
| 172.8 | A | 54, -1.93 | 6, -0.22 | 1, 0.00 | 33, -1.18 |
| 175.8 | A | 54, -1.96 | 6, -0.22 | 2, -0.02 | 30, -1.11 |
| 178.2 | A | 76, -2.80 | 0, -0.02 | 13, -0.11 | 8, -0.29 |
| 185.4 | A | 74, -2.97 | 0, -0.01 | 11, -0.10 | 8, -0.38 |
| 187.8 | A | 32, -1.08 | 0, -0.01 | 4, -0.03 | 25, -0.96 |
| 188.4 | A | 90, -3.50 | 0, 0.00 | 5, -0.05 | 4, -0.14 |
| 188.7 | A | 90, -3.53 | 0, -0.02 | 2, -0.01 | 4, -0.15 |
| 193.4 | A | 87, -3.46 | 0, 0.00 | 9, -0.08 | 4, -0.15 |
| 208.5 | A | 87, -3.73 | 0, -0.01 | 2, -0.02 | 11, -0.47 |
| 212.4 | A | 87, -3.81 | 0, -0.01 | 1, -0.01 | 12, -0.52 |
| 232.8 | A | 83, -4.01 | 0, 0.00 | 0, 0.00 | 16, -0.78 |
| 252.3 | A | 74, -3.87 | 0, -0.01 | 0, 0.00 | 25, -1.33 |
| 256.4 | A | 80, -4.23 | 0, 0.00 | 0, 0.00 | 20, -1.06 |
| 264.9 | A | 78, -4.28 | 0, 0.00 | 0, 0.00 | 21, -1.18 |
| 265.4 | A | 79, -4.30 | 0, 0.00 | 0, 0.00 | 21, -1.18 |
| 271.2 | A | 79, -4.42 | 0, 0.00 | 0, 0.00 | 21, -1.18 |
| 273.9 | A | 77, -4.36 | 0, 0.00 | 0, 0.00 | 22, -1.29 |
| 276.5 | A | 77, -4.38 | 0, -0.01 | 0, 0.00 | 23, -1.34 |
| 281.8 | A | 78, -4.57 | 0, 0.00 | 0, 0.00 | 21, -1.24 |
| 282.3 | A | 76, -4.41 | 0, 0.00 | 0, 0.00 | 23, -1.37 |
| 285.6 | A | 77, -4.56 | 0, 0.00 | 0, 0.00 | 22, -1.32 |
| 287.7 | A | 78, -4.62 | 0, 0.00 | 0, 0.00 | 22, -1.32 |
| 289.0 | A | 77, -4.57 | 0, 0.00 | 0, 0.00 | 23, -1.39 |
| 292.2 | A | 78, -4.70 | 0, 0.00 | 0, 0.00 | 22, -1.33 |
| 295.6 | A | 77, -4.72 | 0, -0.01 | 0, 0.00 | 22, -1.39 |
| 300.1 | A | 79, -4.88 | 0, 0.00 | 0, 0.00 | 21, -1.32 |
| 300.9 | A | 75, -4.66 | 0, 0.00 | 0, 0.00 | 24, -1.53 |
| 307.6 | A | 76, -4.86 | 0, 0.00 | 0, 0.00 | 23, -1.49 |
| 310.4 | A | 76, -4.88 | 0, 0.00 | 0, 0.00 | 23, -1.50 |
| 315.7 | A | 77, -4.99 | 0, 0.00 | 0, 0.00 | 23, -1.52 |
| 319.9 | A | 76, -5.01 | 0, 0.00 | 0, 0.00 | 24, -1.61 |
| 321.7 | A | 76, -5.04 | 0, 0.00 | 0, 0.00 | 23, -1.55 |
| 329.3 | A | 77, -5.22 | 0, -0.01 | 0, 0.00 | 23, -1.56 |
| 336.9 | A | 75, -5.21 | 0, 0.00 | 0, 0.00 | 25, -1.74 |
| 342.0 | A | 75, -5.30 | 0, 0.00 | 0, 0.00 | 25, -1.76 |

For a small change of mass, or a mode that the element dominates, and unless the mode mixes with a near one of its own symmetry, a shift is close to ω[√(1 − s(1 − m/m′)) − 1], where m and m′ are the two masses and s is the element's share of the kinetic energy. That is exact for a diatomic molecule, and for any mode to first order in the change of mass. For the mode at 342 cm⁻¹ (A) with ³⁷Cl that is 342.0 × [√(1 − 0.751 × 0.0410) − 1] = -5.31 cm⁻¹, against -5.30 from the whole matrix. The shifts are harmonic, and leave out the change of volume and the disorder of a mixture of isotopes.

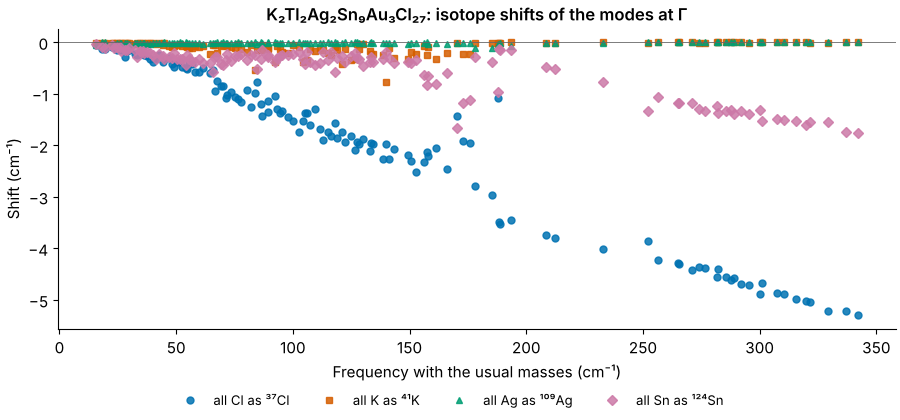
How far each real mode at Γ of polymorph S6 of K2Tl2Ag2Sn9Au3Cl27 moves when all atoms of one element are given another isotope's mass.
